# The vibrations of TiMn2Se4O2

The nominal charges in TiMn2Se4O2 are Ti +4, Mn +4, Se -2 and O -2. These are the harmonic vibrations of its low states, in a learned interatomic potential.

## S1, at 0.0 meV/atom

Harmonic phonons, in a supercell of 36 atoms: the mean frequency is 6.57 THz and the highest 24.46 THz.
At Γ, in THz: 0.00 0.00 0.00 1.56 1.70 1.92 2.07 2.11 2.38 2.56 2.73 2.85 3.00 3.13 3.24 3.29 3.31 3.82 3.98 4.20 4.25 4.71 4.87 5.14 5.17 5.24 5.42 5.48 5.58 5.65 5.92 5.97 6.16 6.20 6.42 6.54 6.79 7.65 8.03 8.23 8.26 8.52 8.72 8.85 9.57 9.77 12.05 13.55 14.08 15.31 15.44 17.10 19.97 24.43
This small supercell only interpolates most wave vectors, so imaginary modes in it are weak evidence of instability. They came out at q = (0, 0.5, 0.5), 2.98i THz; q = (0, 0.5, 0), 2.90i THz; q = (0, 0.333, 0.333), 2.54i THz; q = (0, 0.333, -0.333), 2.47i THz.
On the mesh, 2.8% of the modes came out below 0.3i THz. Imaginary modes count as real in what follows.
The zero-point energy is 41.3 meV/atom. The vibrational free energy is -9.3 meV/atom at 300 K and -298.1 at 900 K, with entropies of 3.77 and 6.89 k per atom.

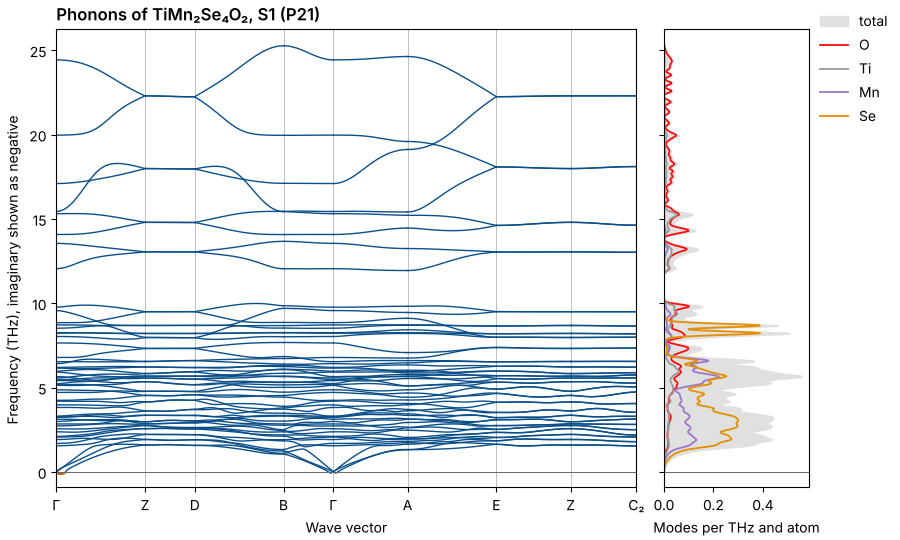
The phonon dispersion of S1, the lowest state, and its density of states by element, from finite displacements in a supercell of 576 atoms in the learned potential, with no splitting of longitudinal and transverse optical modes at Γ. A branch dips to 0.13i THz, but only where it is interpolated: at the wave vectors that the supercell holds, none is imaginary. The search's smaller supercell had given 2.98i THz at q = (0, 0.5, 0.5), which this one doesn't bear out. The top tenth of the frequency range, which ends near 25.2 THz, is 92% O by kinetic energy, and the lowest 15% of the modes are 62% Se and 29% Mn.

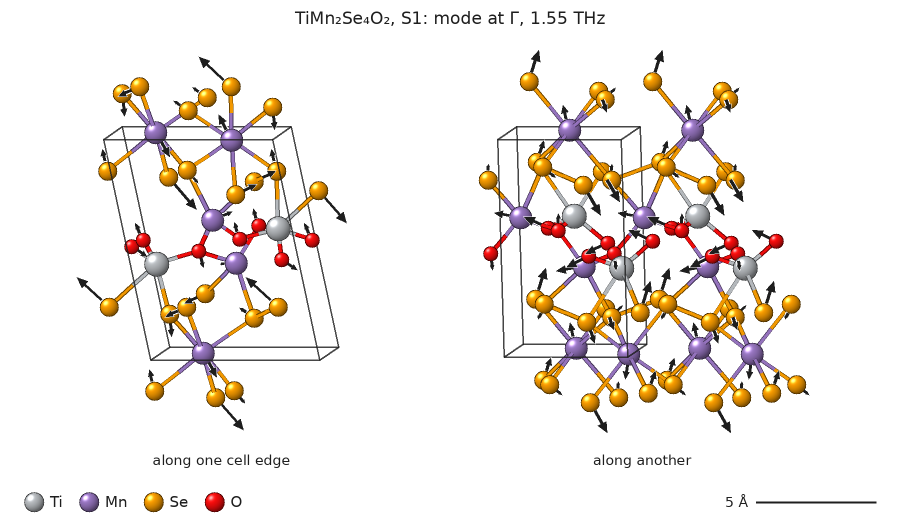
The lowest optical mode at Γ, in S1: 1.55 THz (52 cm⁻¹). By kinetic energy it is 75% Se and 19% Mn. The arrows give the atoms' displacements, much enlarged and seen along two edges of the cell. Those under 15% of the largest are left out.

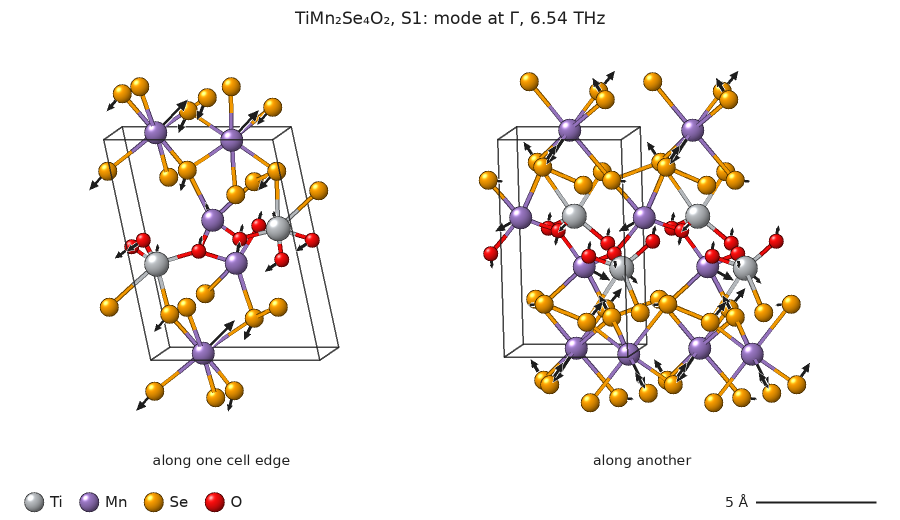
The mode at Γ in which Mn carries most of the motion, in S1: 6.54 THz (218 cm⁻¹). By kinetic energy it is 58% Mn and 36% Se. The arrows give the atoms' displacements, much enlarged and seen along two edges of the cell. Those under 15% of the largest are left out.

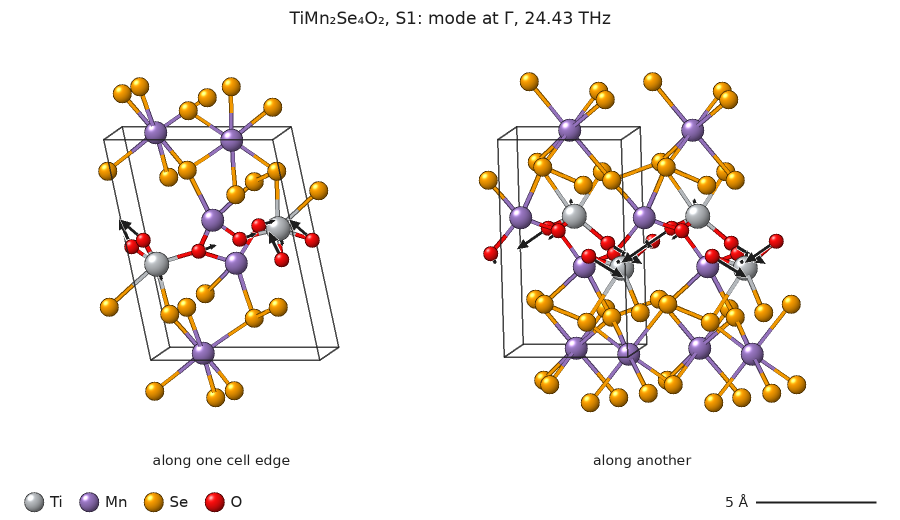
The highest mode at Γ, in S1: 24.43 THz (815 cm⁻¹). By kinetic energy it is 92% O. The arrows give the atoms' displacements, much enlarged and seen along two edges of the cell. Those under 15% of the largest are left out.

## S2, at +0.8 meV/atom

Harmonic phonons, in a supercell of 36 atoms: the mean frequency is 6.53 THz and the highest 21.65 THz.
At Γ, in THz: 0.00 0.00 0.00 1.75 1.83 1.95 2.10 2.15 2.55 2.56 2.77 2.81 2.99 3.19 3.24 3.40 3.65 3.68 4.05 4.18 4.37 4.45 4.50 4.78 4.93 5.00 5.15 5.19 5.41 6.04 6.06 6.27 6.33 6.41 7.05 7.44 7.63 7.66 7.73 8.01 8.21 8.25 8.73 9.46 9.60 10.26 11.04 11.59 12.83 14.20 15.46 18.05 20.71 21.40
This small supercell only interpolates most wave vectors, so imaginary modes in it are weak evidence of instability. They came out at q = (0, 0.5, 0), 0.90i THz; q = (0, 0.333, 0.333), 0.86i THz; q = (0, 0.333, -0.333), 0.80i THz; q = (0, 0.333, 0), 0.74i THz.
On the mesh, 0.3% of the modes came out below 0.3i THz. Imaginary modes count as real in what follows.
The zero-point energy is 40.6 meV/atom. The vibrational free energy is -10.8 meV/atom at 300 K and -301.7 at 900 K, with entropies of 3.80 and 6.94 k per atom.

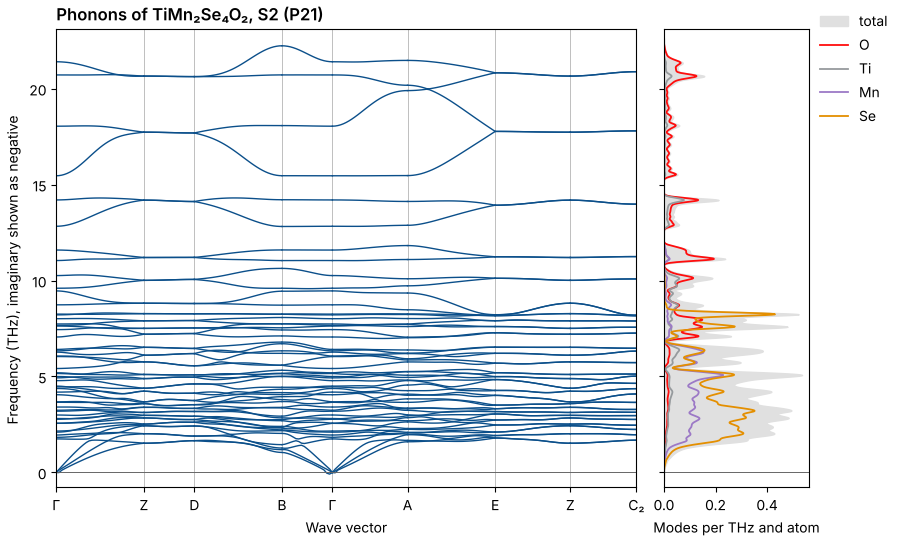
The phonon dispersion of S2, at +0.8 meV/atom, and its density of states by element, from finite displacements in a supercell of 576 atoms in the learned potential, with no splitting of longitudinal and transverse optical modes at Γ. No branch is imaginary by more than 0.1i THz. The search's smaller supercell had given 0.90i THz at q = (0, 0.5, 0), which this one doesn't bear out. The top tenth of the frequency range, which ends near 22.2 THz, is 84% O and 16% Ti by kinetic energy, and the lowest 15% of the modes are 69% Se and 25% Mn.

## S3, at +1.2 meV/atom

Harmonic phonons, in a supercell of 108 atoms: the mean frequency is 6.57 THz and the highest 24.93 THz.
This small supercell only interpolates most wave vectors, so imaginary modes in it are weak evidence of instability. They came out at q = (0, 0.5, 0.5), 2.50i THz (its cell is too large to follow); q = (0, 0.5, 0), 2.50i THz (its cell is too large to follow); q = (0.5, 0, 0.5), 1.53i THz (its cell is too large to follow); q = (0.5, 0, 0), 1.53i THz (its cell is too large to follow).
On the mesh, 1.8% of the modes came out below 0.3i THz. Imaginary modes count as real in what follows.
The zero-point energy is 41.1 meV/atom. The vibrational free energy is -9.6 meV/atom at 300 K and -298.6 at 900 K, with entropies of 3.77 and 6.90 k per atom.

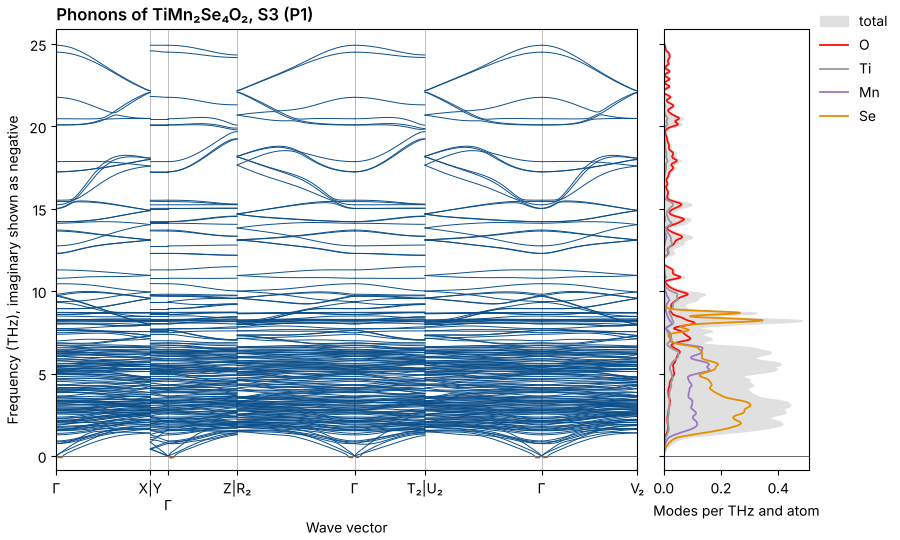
The phonon dispersion of S3, at +1.2 meV/atom, and its density of states by element, from finite displacements in a supercell of 864 atoms in the learned potential, with no splitting of longitudinal and transverse optical modes at Γ. A branch dips to 0.11i THz, but only where it is interpolated: at the wave vectors that the supercell holds, none is imaginary. The search's smaller supercell had given 2.50i THz at q = (0, 0.5, 0.5), which this one doesn't bear out. The top tenth of the frequency range, which ends near 24.9 THz, is 92% O by kinetic energy, and the lowest 15% of the modes are 64% Se and 27% Mn.
